# Photoelasticity: PoGeO3, polymorph S7

The nominal charges in PoGeO3 are Po +2, Ge +4 and O -2.

The modes are from r²SCAN+rVV10, and the response to a field from r²SCAN, in our DFT code.

A strain changes the refractive indices. The photoelastic tensor p is the slope of the inverse of ε∞ against the strain.

The relaxed cell was strained in each of the six ways, in both senses, with the atoms held at their fractional places. The stress in GPa, positive in tension, and the forces in eV/Å are from r²SCAN+rVV10 on a mesh of 7×6×4 k-points. ε∞ is from r²SCAN on a mesh of 6×4×3. That was only the starting mesh: at a gap of 0.91 eV our DFT code was left to choose the final one, which needn't settle ε∞ itself, and a finer start needn't end on a finer mesh. Shears are engineering strains, and tensors are listed as xx, yy, zz, yz, xz and xy. Our DFT code returned:

```
strain xx +1%
stress 4.0002 0.7901 0.8973 0.0001 0.5267 -0.0001
ε∞ 6.593287 7.563526 11.422590 0.000000 -0.280371 0.000000
O1 0.19942 -0.00906 0.01272
O2 0.19942 0.00907 0.01271
O3 -0.00895 0.05494 0.00889
O4 0.00940 -0.00810 -0.00499
O5 -0.00894 -0.05493 0.00889
O6 0.00942 0.00814 -0.00498
O7 -0.00942 -0.00814 0.00498
O8 0.00894 0.05493 -0.00889
O9 -0.00940 0.00810 0.00499
O10 0.00895 -0.05494 -0.00889
O11 -0.19942 -0.00907 -0.01271
O12 -0.19942 0.00906 -0.01272
Ge1 0.00000 -0.06096 0.00000
Ge2 -0.00002 0.10580 0.00000
Ge3 0.00002 -0.10580 0.00000
Ge4 0.00000 0.06096 0.00000
Po1 0.00000 0.03777 -0.00002
Po2 -0.00003 0.01354 0.00005
Po3 0.00003 -0.01354 -0.00005
Po4 0.00000 -0.03777 0.00002

strain xx -1%
stress -4.3258 -0.8594 -0.9475 0.0000 -0.5616 0.0000
ε∞ 6.342148 7.415925 11.360292 0.000000 -0.319039 0.000000
O1 -0.20454 0.00928 -0.01011
O2 -0.20454 -0.00927 -0.01012
O3 -0.00436 -0.06036 -0.01587
O4 -0.02455 0.00955 -0.00197
O5 -0.00435 0.06037 -0.01586
O6 -0.02454 -0.00951 -0.00196
O7 0.02454 0.00951 0.00196
O8 0.00435 -0.06037 0.01586
O9 0.02455 -0.00955 0.00197
O10 0.00436 0.06036 0.01587
O11 0.20454 0.00927 0.01012
O12 0.20454 -0.00928 0.01011
Ge1 0.00000 0.06563 0.00000
Ge2 -0.00002 -0.11343 0.00000
Ge3 0.00002 0.11343 0.00000
Ge4 0.00000 -0.06563 0.00000
Po1 -0.00001 -0.02742 -0.00002
Po2 -0.00003 -0.01657 0.00005
Po3 0.00003 0.01657 -0.00005
Po4 0.00001 0.02742 0.00002

strain yy +1%
stress 0.7884 2.3615 1.1539 0.0001 -0.1093 0.0000
ε∞ 6.457023 7.423576 11.366380 0.000000 -0.273031 0.000000
O1 0.05663 -0.01759 0.04815
O2 0.05663 0.01760 0.04814
O3 -0.06484 0.11948 -0.02561
O4 -0.07255 0.11230 0.00746
O5 -0.06484 -0.11948 -0.02560
O6 -0.07254 -0.11226 0.00748
O7 0.07254 0.11226 -0.00748
O8 0.06484 0.11948 0.02560
O9 0.07255 -0.11230 -0.00746
O10 0.06484 -0.11948 0.02561
O11 -0.05663 -0.01760 -0.04814
O12 -0.05663 0.01759 -0.04815
Ge1 0.00000 0.04369 0.00000
Ge2 -0.00002 0.02462 0.00000
Ge3 0.00002 -0.02462 0.00000
Ge4 0.00000 -0.04369 0.00000
Po1 0.00000 -0.05517 -0.00002
Po2 -0.00003 0.11123 0.00004
Po3 0.00003 -0.11123 -0.00004
Po4 0.00000 0.05517 0.00002

strain yy -1%
stress -0.8610 -2.5203 -1.2027 0.0001 0.1339 -0.0001
ε∞ 6.474684 7.559687 11.429154 0.000000 -0.335673 0.000000
O1 -0.06190 0.01774 -0.04506
O2 -0.06189 -0.01773 -0.04507
O3 0.06864 -0.12624 0.02408
O4 0.07828 -0.11856 -0.00939
O5 0.06865 0.12625 0.02409
O6 0.07829 0.11860 -0.00938
O7 -0.07829 -0.11860 0.00938
O8 -0.06865 -0.12625 -0.02409
O9 -0.07828 0.11856 0.00939
O10 -0.06864 0.12624 -0.02408
O11 0.06189 0.01773 0.04507
O12 0.06190 -0.01774 0.04506
Ge1 0.00000 -0.05064 0.00000
Ge2 -0.00003 -0.01613 0.00000
Ge3 0.00003 0.01613 0.00000
Ge4 0.00000 0.05064 0.00000
Po1 0.00000 0.05542 -0.00002
Po2 -0.00003 -0.11341 0.00005
Po3 0.00003 0.11341 -0.00005
Po4 0.00000 -0.05542 0.00002

strain zz +1%
stress 0.8980 1.1384 2.7573 0.0001 -0.0442 -0.0001
ε∞ 6.509054 7.573023 11.648929 0.000000 -0.310937 0.000000
O1 0.09298 0.00688 0.09274
O2 0.09298 -0.00687 0.09273
O3 -0.04461 0.01200 -0.10484
O4 -0.00897 0.01911 -0.00677
O5 -0.04460 -0.01199 -0.10484
O6 -0.00897 -0.01905 -0.00675
O7 0.00897 0.01905 0.00675
O8 0.04460 0.01199 0.10484
O9 0.00897 -0.01911 0.00677
O10 0.04461 -0.01200 0.10484
O11 -0.09298 0.00687 -0.09273
O12 -0.09298 -0.00688 -0.09274
Ge1 0.00000 0.00226 0.00000
Ge2 -0.00003 -0.08508 0.00000
Ge3 0.00003 0.08508 0.00000
Ge4 0.00000 -0.00226 0.00000
Po1 0.00000 -0.01948 -0.00003
Po2 -0.00004 0.08533 0.00005
Po3 0.00004 -0.08533 -0.00005
Po4 0.00000 0.01948 0.00003

strain zz -1%
stress -0.9467 -1.2194 -3.0067 0.0000 0.0122 -0.0001
ε∞ 6.421425 7.405933 11.141171 0.000000 -0.291868 0.000000
O1 -0.09785 -0.00782 -0.11242
O2 -0.09785 0.00783 -0.11243
O3 0.05000 -0.00963 0.12246
O4 0.01021 -0.01787 0.00911
O5 0.05001 0.00963 0.12247
O6 0.01023 0.01792 0.00912
O7 -0.01023 -0.01792 -0.00912
O8 -0.05001 -0.00963 -0.12247
O9 -0.01021 0.01787 -0.00911
O10 -0.05000 0.00963 -0.12246
O11 0.09785 -0.00783 0.11243
O12 0.09785 0.00782 0.11242
Ge1 0.00000 -0.00277 0.00000
Ge2 -0.00003 0.09423 0.00000
Ge3 0.00003 -0.09423 0.00000
Ge4 0.00000 0.00277 0.00000
Po1 0.00000 0.02026 -0.00002
Po2 -0.00003 -0.09121 0.00004
Po3 0.00003 0.09121 -0.00004
Po4 0.00000 -0.02026 0.00002

strain yz +2%
stress -0.0292 -0.0319 -0.0949 2.3974 0.0220 -0.1778
ε∞ 6.473628 7.506319 11.432443 0.262245 -0.309781 -0.029467
O1 0.01103 0.09630 0.00855
O2 -0.01473 0.09526 -0.00639
O3 0.00168 -0.04159 0.05961
O4 -0.03886 0.00250 0.05146
O5 0.00184 -0.04196 -0.05727
O6 0.04257 -0.00179 -0.04556
O7 -0.04257 0.00179 0.04556
O8 -0.00184 0.04196 0.05727
O9 0.03886 -0.00250 -0.05146
O10 -0.00168 0.04159 -0.05961
O11 0.01473 -0.09526 0.00639
O12 -0.01103 -0.09630 -0.00855
Ge1 0.08251 0.00020 -0.01282
Ge2 -0.15047 -0.00082 -0.13599
Ge3 0.15047 0.00082 0.13599
Ge4 -0.08251 -0.00020 0.01282
Po1 0.16460 0.00299 0.01068
Po2 0.02998 -0.00720 0.21065
Po3 -0.02998 0.00720 -0.21065
Po4 -0.16460 -0.00299 -0.01068

strain yz -2%
stress -0.0292 -0.0318 -0.0949 -2.3973 0.0221 0.1776
ε∞ 6.473766 7.505114 11.432665 -0.265954 -0.309622 0.028808
O1 -0.01473 -0.09525 -0.00638
O2 0.01104 -0.09629 0.00854
O3 0.00184 0.04197 -0.05728
O4 0.04256 0.00184 -0.04559
O5 0.00169 0.04160 0.05961
O6 -0.03885 -0.00245 0.05146
O7 0.03885 0.00245 -0.05146
O8 -0.00169 -0.04160 -0.05961
O9 -0.04256 -0.00184 0.04559
O10 -0.00184 -0.04197 0.05728
O11 -0.01104 0.09629 -0.00854
O12 0.01473 0.09525 0.00638
Ge1 -0.08251 0.00020 0.01282
Ge2 0.15041 -0.00082 0.13599
Ge3 -0.15041 0.00082 -0.13599
Ge4 0.08251 -0.00020 -0.01282
Po1 -0.16460 0.00298 -0.01073
Po2 -0.03003 -0.00720 -0.21056
Po3 0.03003 0.00720 0.21056
Po4 0.16460 -0.00298 0.01073

strain xz +2%
stress 1.0328 -0.2707 -0.0819 0.0001 1.9405 -0.0001
ε∞ 6.502102 7.452899 11.319644 0.000000 -0.202767 0.000000
O1 0.02180 0.01268 0.22242
O2 0.02180 -0.01267 0.22242
O3 0.04806 0.00013 -0.08276
O4 0.09650 -0.04145 -0.02609
O5 0.04806 -0.00012 -0.08275
O6 0.09652 0.04150 -0.02608
O7 -0.09652 -0.04150 0.02608
O8 -0.04806 0.00012 0.08275
O9 -0.09650 0.04145 0.02609
O10 -0.04806 -0.00013 0.08276
O11 -0.02180 0.01267 -0.22242
O12 -0.02180 -0.01268 -0.22242
Ge1 0.00000 0.02780 0.00000
Ge2 -0.00003 -0.06205 0.00000
Ge3 0.00003 0.06205 0.00000
Ge4 0.00000 -0.02780 0.00000
Po1 0.00000 0.08399 -0.00002
Po2 -0.00003 -0.00367 0.00004
Po3 0.00003 0.00367 -0.00004
Po4 0.00000 -0.08399 0.00002

strain xz -2%
stress -1.1411 0.2137 0.0329 0.0000 -1.9955 -0.0001
ε∞ 6.437506 7.528393 11.472929 0.000000 -0.402593 0.000000
O1 -0.03394 -0.01301 -0.23038
O2 -0.03394 0.01302 -0.23040
O3 -0.04275 -0.00307 0.09024
O4 -0.09721 0.03827 0.02804
O5 -0.04274 0.00308 0.09025
O6 -0.09720 -0.03821 0.02805
O7 0.09720 0.03821 -0.02805
O8 0.04274 -0.00308 -0.09025
O9 0.09721 -0.03827 -0.02804
O10 0.04275 0.00307 -0.09024
O11 0.03394 -0.01302 0.23040
O12 0.03394 0.01301 0.23038
Ge1 0.00000 -0.02665 0.00000
Ge2 -0.00003 0.06699 0.00000
Ge3 0.00003 -0.06699 0.00000
Ge4 0.00000 0.02665 0.00000
Po1 0.00000 -0.08850 -0.00003
Po2 -0.00003 0.00184 0.00006
Po3 0.00003 -0.00184 -0.00006
Po4 0.00000 0.08850 0.00003

strain xy +2%
stress -0.0899 -0.0766 -0.0268 -0.1781 0.0105 1.6372
ε∞ 6.463516 7.492563 11.391544 -0.078458 -0.302612 0.027004
O1 -0.03537 0.17194 0.00368
O2 0.01551 0.16955 -0.00540
O3 0.13087 -0.12767 -0.00095
O4 0.15410 -0.13419 -0.00666
O5 -0.11349 -0.11514 0.00174
O6 -0.13577 -0.11613 0.00064
O7 0.13577 0.11613 -0.00064
O8 0.11349 0.11514 -0.00174
O9 -0.15410 0.13419 0.00666
O10 -0.13087 0.12767 0.00095
O11 -0.01551 -0.16955 0.00540
O12 0.03537 -0.17194 -0.00368
Ge1 -0.14606 0.00142 0.03797
Ge2 0.33012 -0.00898 -0.08041
Ge3 -0.33012 0.00898 0.08041
Ge4 0.14606 -0.00142 -0.03797
Po1 -0.13027 -0.00093 -0.04273
Po2 -0.00916 -0.00133 -0.00930
Po3 0.00916 0.00133 0.00930
Po4 0.13027 0.00093 0.04273

strain xy -2%
stress -0.0899 -0.0767 -0.0268 0.1782 0.0105 -1.6373
ε∞ 6.463778 7.491115 11.391236 0.074542 -0.302662 -0.027458
O1 0.01551 -0.16954 -0.00539
O2 -0.03537 -0.17193 0.00367
O3 -0.11350 0.11514 0.00173
O4 -0.13579 0.11617 0.00062
O5 0.13087 0.12768 -0.00094
O6 0.15411 0.13424 -0.00665
O7 -0.15411 -0.13424 0.00665
O8 -0.13087 -0.12768 0.00094
O9 0.13579 -0.11617 -0.00062
O10 0.11350 -0.11514 -0.00173
O11 0.03537 0.17193 -0.00367
O12 -0.01551 0.16954 0.00539
Ge1 0.14606 0.00141 -0.03797
Ge2 -0.33017 -0.00897 0.08041
Ge3 0.33017 0.00897 -0.08041
Ge4 -0.14606 -0.00141 0.03797
Po1 0.13027 -0.00093 0.04269
Po2 0.00910 -0.00131 0.00940
Po3 -0.00910 0.00131 -0.00940
Po4 -0.13027 0.00093 -0.04269
```

For the strain xx, ε∞ xx has the slope (6.593287 − 6.342148)/0.02 = 12.5570. The slope of the inverse is −ε∞⁻¹ (slope) ε∞⁻¹. Here and for the indices, ε∞ is the unstrained one of the permittivity's run, from a mesh of 8×6×4, whose xx, yy, zz, yz, xz and xy are 6.4629, 7.4805, 11.3956, 0.0000, -0.3060, 0.0000. With the light's pairs xx, yy, zz, yz, xz and xy as rows and the strains as columns, and averaged over the symmetry, p with the atoms held is:

```
-0.304   0.017  -0.104   0.000  -0.045   0.000
-0.132   0.122  -0.149   0.000   0.034   0.000
-0.026   0.022  -0.195   0.000   0.026   0.000
 0.000   0.000   0.000  -0.154   0.000   0.044
-0.036  -0.041   0.001   0.000  -0.068   0.000
 0.000   0.000   0.000   0.023   0.000  -0.026
```

The strain's forces shift the atoms by the inverse of the force constants times those forces, and the Raman tensors turn the shifts into a further change of ε∞, 4π/V times their product. That adds:

```
 0.033   0.044   0.062   0.000   0.041   0.000
 0.009   0.230   0.256   0.000   0.021   0.000
 0.003   0.049   0.096   0.000   0.001   0.000
 0.000   0.000   0.000   0.200   0.000  -0.039
 0.007  -0.019  -0.019   0.000  -0.006   0.000
 0.000   0.000   0.000  -0.067   0.000  -0.021
```

So the whole tensor is:

```
-0.271   0.061  -0.043   0.000  -0.004   0.000
-0.123   0.352   0.107   0.000   0.055   0.000
-0.022   0.071  -0.100   0.000   0.026   0.000
 0.000   0.000   0.000   0.046   0.000   0.005
-0.028  -0.060  -0.019   0.000  -0.074   0.000
 0.000   0.000   0.000  -0.044   0.000  -0.047
```

The strain zz was repeated from a mesh of 8×6×4, which returned these values of ε∞ for its two senses:

```
6.508004 7.566024 11.657414 0.000000 -0.316692 0.000000
6.420866 7.400154 11.150216 0.000000 -0.296926 0.000000
```

Its largest entry is p₂₂ = 0.352. The entries with the atoms held miss the crystal's symmetry by up to 0.0006, the tests of the frequencies move the ions' part by up to 0.0132, and an error of 0% in every Raman tensor, half of the largest change that the finer mesh made in a tensor's square, by up to 0.0008. That repeat moves its column by up to 0.0011. In quadrature, and rounded up, that is ±0.014. The cutoff and the size of the strains weren't tested.

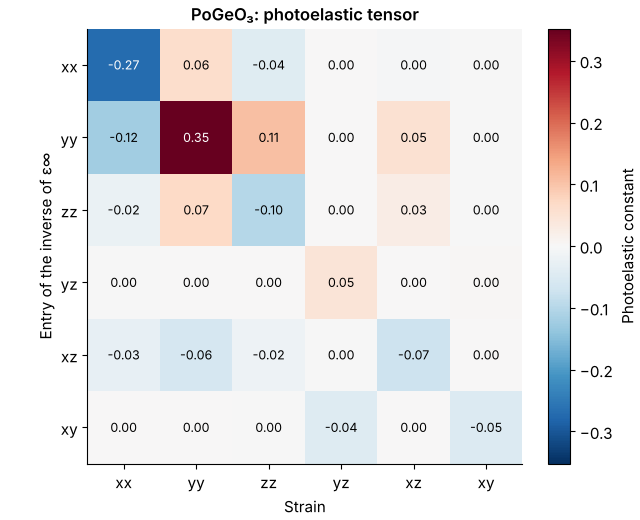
The photoelastic constants of polymorph S7 of PoGeO3, with the atoms free: the change of each entry of the inverse of ε∞ for each strain.

The same stresses and forces give the elastic constants in GPa, with the atoms free:

```
347.1   78.7   77.2    0.0   49.3    0.0
 78.7  142.3   73.1    0.0  -17.3    0.0
 77.2   73.1  216.9    0.0  -35.8    0.0
  0.0    0.0    0.0   72.3    0.0  -18.4
 49.3  -17.3  -35.8    0.0   63.8    0.0
  0.0    0.0    0.0  -18.4    0.0   36.2
```

Their inverse gives the strains for a pressure of 1 GPa as -0.0580, -0.5495, -0.3003, 0.0000, -0.2724, 0.0000%. Through p, ε∞ then changes by 0.00396, 0.13045 and 0.02400 along x, y and z, and over 2n that is 0.00078, 0.02385 and 0.00355 in the index for each GPa.

Sound bends light in proportion to n⁶p²/ρv³. The density ρ is 7937 kg/m³, and the speed v of a compression along each axis, taken as √(C/ρ) with that axis's own constant, is 6613, 4234 and 5228 m/s. With the light's polarisation as rows and the sound's direction as columns, the figures in 10⁻¹⁵ s³/kg are:

```
 8.64   1.66   0.44
 2.77  86.03   4.19
 0.32  12.54  12.96
```

That leaves out the coupling to shear waves along an axis of low symmetry.

The error bars are numerical, and rounded up. They leave out the functional's own error, which is usually the larger, and all effects of temperature.

```
Our DFT code, r²SCAN+rVV10, the stress and forces of a strained cell: 20 atoms (C2/c at rest), 7×6×4 k-points, 500 eV, 6 s (median of 12 runs) on one NVIDIA H100 GPU
Our DFT code, r²SCAN, ε∞ of a strained cell: 20 atoms (C2/c at rest), 6×4×3 k-points, 500 eV, 144 s (median of 12 runs) on one NVIDIA H100 GPU
Our DFT code, r²SCAN, ε∞ of a strained cell, from a finer mesh: 20 atoms (C2/c at rest), 8×6×4 k-points, 500 eV, 6.7 min (median of 2 runs) on one NVIDIA H100 GPU
```
